# The orderings of MnSn4HN3 on framework F1

The nominal charges in MnSn4HN3 are Mn +2, Sn +2, H -1 and N -3. This lists ways in which its elements can be arranged on one framework, each relaxed, atoms and cell together. These energies come from a learned interatomic potential, not from DFT, and are for static structures at zero pressure.

Framework F1 was taken from state S1. In its cell of 36 atoms, Mn and Sn share sites, which gives 4845 arrangements. With the shared sites taken as alike it has space group Pm, and 4 symmetry operations map the cell on itself. Symmetry leaves 1225 distinct ones, and all were relaxed. In 93 the atoms left the framework as they relaxed.

The mean cell, in Å and degrees: a 8.299, b 8.310, c 10.197, α 67.1, β 81.0, γ 71.0
Its other atoms, in fractional coordinates:
H 0.562 0.541 0.792
H 0.313 0.293 0.792
H 0.063 0.043 0.792
H 0.811 0.794 0.794
N 0.851 0.532 0.233
N 0.621 0.440 0.881
N 0.978 0.251 0.045
N 0.601 0.284 0.230
N 0.370 0.189 0.882
N 0.728 0.998 0.048
N 0.350 0.034 0.229
N 0.122 0.939 0.881
N 0.478 0.751 0.044
N 0.101 0.782 0.231
N 0.870 0.690 0.882
N 0.228 0.500 0.043
The shared sites:
1 0.229 0.242 0.056
2 0.630 0.198 0.849
3 0.860 0.260 0.258
4 0.716 0.561 0.436
5 0.797 0.148 0.587
6 0.980 0.991 0.057
7 0.381 0.949 0.842
8 0.609 0.012 0.257
9 0.466 0.316 0.428
10 0.556 0.908 0.581
11 0.731 0.741 0.059
12 0.129 0.702 0.841
13 0.359 0.761 0.254
14 0.220 0.064 0.434
15 0.314 0.648 0.585
16 0.481 0.492 0.056
17 0.879 0.451 0.843
18 0.111 0.512 0.255
19 0.968 0.814 0.433
20 0.060 0.399 0.585

Each line gives the elements on the shared sites in that order, the space group before relaxing if it isn't P1, the number of arrangements that symmetry makes the same as this one, the relaxed volume in Å³/atom, and the energy in meV per atom above the lowest state of MnSn4HN3 that the search found. These are the 100 lowest of the 1225, in no order.

Sn Sn Sn Sn Sn Mn Mn Sn Sn Sn Sn Sn Sn Sn Sn Mn Mn Sn Sn Sn, ×2, 17.02, +28.1
Sn Mn Sn Sn Sn Mn Sn Sn Sn Sn Sn Sn Mn Sn Sn Sn Sn Mn Sn Sn, ×4, 17.04, +36.6
Mn Sn Mn Sn Sn Sn Sn Sn Sn Sn Mn Sn Mn Sn Sn Sn Sn Sn Sn Sn, ×2, 17.03, +9.5
Mn Sn Sn Sn Sn Sn Sn Sn Sn Sn Mn Sn Sn Sn Sn Mn Sn Sn Mn Sn, ×4, 17.01, +23.7
Mn Sn Sn Sn Sn Sn Mn Sn Sn Sn Mn Sn Sn Sn Sn Sn Mn Sn Sn Sn, ×2, 17.02, +28.1
Sn Sn Sn Sn Sn Sn Mn Mn Sn Sn Sn Sn Mn Sn Sn Mn Sn Sn Sn Sn, ×4, 17.04, +37.1
Sn Mn Sn Sn Sn Mn Sn Sn Sn Sn Sn Mn Mn Sn Sn Sn Sn Sn Sn Sn, ×4, 17.02, +37.6
Mn Sn Mn Sn Sn Sn Sn Mn Sn Sn Mn Sn Sn Sn Sn Sn Sn Sn Sn Sn, ×4, 17.09, +12.8
Sn Sn Mn Mn Sn Sn Sn Sn Sn Sn Mn Sn Sn Sn Sn Mn Sn Sn Sn Sn, ×4, 17.04, +38.0
Sn Sn Sn Sn Sn Mn Mn Sn Sn Sn Sn Sn Sn Mn Sn Mn Sn Sn Sn Sn, ×4, 17.19, +34.5
Sn Sn Sn Sn Sn Sn Mn Sn Sn Sn Mn Sn Mn Sn Sn Sn Sn Mn Sn Sn, ×4, 17.05, +38.3
Sn Sn Sn Sn Sn Sn Mn Sn Sn Sn Mn Sn Mn Sn Sn Mn Sn Sn Sn Sn, ×4, 17.05, +30.9
Mn Sn Sn Sn Sn Mn Sn Sn Sn Sn Mn Sn Sn Sn Sn Sn Mn Sn Sn Sn, ×4, 17.00, +20.3
Sn Sn Sn Sn Sn Sn Sn Mn Sn Sn Mn Sn Sn Sn Sn Sn Mn Mn Sn Sn, ×4, 17.01, +33.5
Mn Sn Sn Sn Sn Sn Mn Sn Sn Sn Sn Sn Mn Sn Sn Sn Mn Sn Sn Sn, ×4, 17.06, +34.3
Mn Sn Sn Sn Sn Mn Mn Sn Sn Sn Sn Sn Mn Sn Sn Sn Sn Sn Sn Sn, ×4, 17.13, +25.0
Mn Sn Sn Sn Sn Sn Sn Mn Sn Sn Sn Mn Sn Sn Sn Mn Sn Sn Sn Sn, ×4, 17.09, +25.2
Sn Sn Sn Sn Sn Mn Sn Sn Sn Sn Sn Mn Sn Sn Sn Mn Sn Mn Sn Sn, ×4, 17.09, +19.1
Sn Sn Sn Sn Sn Sn Sn Mn Mn Sn Mn Sn Sn Sn Sn Mn Sn Sn Sn Sn, ×4, 17.01, +38.4
Mn Sn Sn Sn Sn Mn Sn Sn Sn Sn Mn Sn Sn Mn Sn Sn Sn Sn Sn Sn, ×4, 17.00, +25.3
Sn Sn Sn Sn Sn Mn Sn Sn Sn Sn Sn Sn Sn Mn Sn Mn Mn Sn Sn Sn, ×4, 17.03, +37.1
Sn Sn Sn Sn Sn Mn Sn Mn Sn Sn Mn Mn Sn Sn Sn Sn Sn Sn Sn Sn, ×4, 17.06, +27.3
Sn Mn Sn Sn Sn Mn Sn Sn Sn Sn Sn Sn Mn Sn Sn Mn Sn Sn Sn Sn, ×4, 17.03, +19.9
Sn Sn Mn Sn Sn Sn Sn Mn Sn Sn Mn Sn Sn Sn Sn Mn Sn Sn Sn Sn, ×4, 17.09, +21.1
Sn Mn Sn Sn Sn Sn Sn Mn Sn Sn Mn Sn Sn Sn Sn Sn Sn Mn Sn Sn, ×4, 17.02, +29.6
Mn Mn Mn Sn Sn Mn Sn Sn Sn Sn Sn Sn Sn Sn Sn Sn Sn Sn Sn Sn, ×4, 17.04, +29.5
Sn Sn Sn Sn Sn Sn Sn Sn Sn Sn Sn Mn Mn Sn Sn Mn Sn Mn Sn Sn, ×4, 17.06, +37.5
Sn Sn Sn Sn Sn Mn Mn Sn Sn Sn Sn Sn Mn Sn Sn Sn Sn Mn Sn Sn, ×4, 17.06, +37.8
Sn Mn Sn Sn Sn Mn Sn Sn Sn Sn Sn Sn Sn Sn Sn Mn Mn Sn Sn Sn, ×4, 17.07, +35.1
Mn Sn Sn Sn Sn Mn Sn Mn Sn Sn Mn Sn Sn Sn Sn Sn Sn Sn Sn Sn, ×4, 17.03, +8.0
Sn Sn Sn Sn Sn Mn Sn Sn Sn Sn Sn Sn Mn Mn Sn Mn Sn Sn Sn Sn, ×4, 17.03, +28.5
Mn Sn Mn Sn Sn Mn Sn Mn Sn Sn Sn Sn Sn Sn Sn Sn Sn Sn Sn Sn, ×4, 17.08, +23.4
Sn Sn Sn Sn Sn Mn Sn Sn Sn Sn Mn Sn Sn Sn Sn Sn Mn Mn Sn Sn, ×4, 17.06, +26.2
Sn Sn Sn Sn Sn Mn Sn Sn Sn Sn Sn Sn Mn Sn Sn Mn Mn Sn Sn Sn, ×4, 17.07, +17.0
Sn Sn Mn Sn Sn Sn Sn Sn Sn Sn Mn Sn Mn Sn Sn Mn Sn Sn Sn Sn, ×4, 17.03, +19.1
Sn Sn Sn Sn Sn Mn Mn Sn Sn Sn Mn Sn Sn Sn Sn Mn Sn Sn Sn Sn, ×4, 17.02, +21.5
Sn Sn Sn Sn Sn Sn Mn Sn Sn Sn Mn Sn Sn Sn Sn Mn Mn Sn Sn Sn, ×4, 17.02, +36.8
Sn Sn Sn Sn Sn Mn Mn Mn Sn Sn Sn Sn Sn Sn Sn Sn Sn Mn Sn Sn, ×4, 17.03, +33.7
Mn Sn Mn Sn Sn Sn Sn Sn Sn Sn Sn Sn Mn Sn Sn Sn Mn Sn Sn Sn, ×4, 16.99, +32.5
Sn Sn Sn Sn Sn Mn Sn Mn Mn Sn Sn Sn Sn Sn Sn Mn Sn Sn Sn Sn, ×4, 17.00, +32.5
Mn Sn Sn Sn Sn Sn Mn Sn Sn Sn Sn Sn Sn Sn Sn Mn Sn Mn Sn Sn, ×4, 17.00, +29.5
Sn Sn Sn Sn Sn Mn Mn Mn Sn Sn Sn Sn Sn Sn Sn Mn Sn Sn Sn Sn, ×4, 17.04, +18.6
Sn Sn Sn Sn Sn Sn Mn Mn Sn Sn Sn Sn Sn Sn Sn Mn Mn Sn Sn Sn, ×4, 17.02, +37.3
Sn Sn Sn Sn Sn Mn Mn Sn Sn Sn Mn Sn Sn Sn Sn Sn Sn Mn Sn Sn, ×4, 17.07, +28.6
Mn Sn Mn Sn Sn Sn Mn Mn Sn Sn Sn Sn Sn Sn Sn Sn Sn Sn Sn Sn, ×4, 17.07, +35.3
Sn Sn Mn Sn Sn Mn Mn Sn Sn Sn Sn Sn Sn Sn Sn Sn Sn Mn Sn Sn, ×4, 17.05, +36.0
Sn Sn Sn Sn Sn Mn Sn Sn Sn Sn Sn Sn Mn Sn Sn Sn Mn Mn Sn Sn, ×4, 17.05, +34.4
Sn Sn Sn Mn Sn Mn Sn Sn Sn Sn Sn Sn Mn Sn Sn Mn Sn Sn Sn Sn, ×4, 17.04, +37.1
Sn Sn Sn Mn Sn Mn Sn Sn Sn Sn Mn Sn Sn Sn Sn Sn Sn Mn Sn Sn, ×4, 17.05, +38.1
Sn Sn Sn Sn Sn Mn Mn Sn Sn Sn Sn Sn Mn Sn Sn Mn Sn Sn Sn Sn, ×4, 17.11, +19.0
Sn Mn Sn Sn Sn Sn Sn Mn Sn Sn Mn Sn Sn Sn Sn Mn Sn Sn Sn Sn, ×4, 17.11, +25.4
Mn Sn Mn Sn Sn Mn Sn Sn Sn Sn Mn Sn Sn Sn Sn Sn Sn Sn Sn Sn, ×4, 17.03, +7.9
Sn Sn Sn Sn Sn Mn Sn Mn Sn Sn Sn Sn Sn Sn Sn Sn Mn Mn Sn Sn, ×4, 16.99, +32.8
Sn Sn Sn Mn Sn Mn Sn Mn Sn Sn Sn Sn Sn Sn Sn Mn Sn Sn Sn Sn, ×4, 17.03, +36.8
Sn Mn Sn Sn Sn Sn Sn Sn Sn Sn Sn Sn Mn Sn Sn Mn Sn Mn Sn Sn, ×4, 17.04, +35.6
Mn Sn Sn Sn Sn Mn Sn Sn Sn Sn Mn Sn Sn Sn Sn Sn Sn Sn Mn Sn, ×4, 17.01, +22.7
Sn Sn Sn Sn Sn Mn Sn Sn Sn Sn Sn Mn Sn Sn Sn Mn Mn Sn Sn Sn, ×4, 17.10, +32.3
Sn Sn Sn Sn Sn Mn Mn Mn Sn Sn Sn Sn Mn Sn Sn Sn Sn Sn Sn Sn, ×4, 17.10, +36.6
Sn Sn Sn Sn Sn Mn Sn Sn Sn Sn Sn Mn Sn Mn Sn Mn Sn Sn Sn Sn, ×4, 17.20, +35.2
Mn Sn Sn Sn Sn Sn Mn Sn Sn Sn Sn Sn Mn Sn Sn Sn Sn Mn Sn Sn, ×4, 17.06, +35.2
Mn Sn Sn Sn Sn Sn Sn Mn Sn Sn Sn Sn Sn Sn Sn Sn Mn Mn Sn Sn, ×4, 17.01, +33.2
Sn Sn Sn Mn Sn Mn Sn Sn Sn Sn Sn Sn Sn Sn Sn Mn Sn Mn Sn Sn, ×4, 17.03, +28.6
Sn Sn Sn Sn Sn Sn Mn Sn Sn Sn Mn Sn Mn Sn Sn Sn Mn Sn Sn Sn, ×4, 17.06, +35.8
Sn Sn Mn Sn Sn Sn Mn Sn Sn Sn Sn Sn Mn Sn Sn Sn Mn Sn Sn Sn, ×2, 16.96, +38.0
Sn Sn Sn Sn Sn Mn Mn Sn Sn Sn Mn Sn Mn Sn Sn Sn Sn Sn Sn Sn, ×4, 17.10, +29.6
Sn Sn Mn Sn Sn Mn Mn Sn Sn Sn Sn Sn Mn Sn Sn Sn Sn Sn Sn Sn, ×4, 17.01, +31.4
Mn Sn Sn Sn Sn Mn Sn Sn Sn Sn Mn Sn Sn Sn Sn Mn Sn Sn Sn Sn, Pm, ×1, 17.00, 0.0
Mn Sn Sn Sn Sn Sn Sn Sn Sn Sn Mn Sn Sn Sn Sn Mn Mn Sn Sn Sn, ×4, 17.02, +20.2
Sn Sn Mn Sn Sn Sn Sn Mn Sn Sn Mn Sn Mn Sn Sn Sn Sn Sn Sn Sn, ×4, 16.94, +38.8
Mn Sn Sn Sn Sn Sn Sn Sn Sn Sn Mn Sn Sn Mn Sn Mn Sn Sn Sn Sn, ×4, 17.00, +24.9
Sn Sn Sn Mn Sn Mn Sn Sn Sn Sn Sn Mn Sn Sn Sn Mn Sn Sn Sn Sn, ×4, 17.04, +36.9
Mn Sn Sn Sn Sn Mn Sn Mn Sn Sn Sn Mn Sn Sn Sn Sn Sn Sn Sn Sn, ×4, 17.11, +23.3
Sn Sn Sn Sn Sn Sn Sn Mn Sn Sn Mn Mn Sn Sn Sn Mn Sn Sn Sn Sn, ×4, 17.07, +27.8
Sn Sn Sn Sn Sn Mn Mn Sn Sn Sn Sn Sn Sn Sn Sn Mn Sn Mn Sn Sn, ×4, 17.03, +20.1
Mn Mn Mn Sn Sn Sn Sn Sn Sn Sn Sn Sn Sn Sn Sn Mn Sn Sn Sn Sn, ×4, 17.07, +27.2
Sn Sn Sn Sn Sn Mn Sn Sn Sn Sn Sn Mn Mn Sn Sn Sn Sn Mn Sn Sn, ×4, 17.07, +36.5
Sn Sn Mn Sn Sn Mn Sn Mn Sn Sn Mn Sn Sn Sn Sn Sn Sn Sn Sn Sn, ×4, 17.07, +23.0
Mn Sn Mn Sn Sn Sn Sn Mn Sn Sn Sn Sn Sn Sn Sn Mn Sn Sn Sn Sn, ×4, 17.10, +21.2
Mn Sn Sn Sn Sn Sn Sn Mn Sn Sn Mn Sn Sn Sn Sn Mn Sn Sn Sn Sn, ×4, 17.05, +5.6
Sn Sn Sn Sn Sn Sn Mn Sn Sn Sn Sn Sn Mn Sn Sn Mn Sn Mn Sn Sn, ×4, 17.04, +37.4
Sn Mn Mn Sn Sn Mn Sn Sn Sn Sn Mn Sn Sn Sn Sn Sn Sn Sn Sn Sn, ×4, 17.03, +27.8
Sn Sn Mn Sn Sn Mn Mn Sn Sn Sn Sn Sn Sn Sn Sn Sn Mn Sn Sn Sn, ×4, 17.06, +35.8
Sn Sn Mn Sn Sn Sn Sn Sn Sn Sn Mn Sn Mn Sn Sn Sn Mn Sn Sn Sn, ×4, 17.05, +28.5
Mn Sn Mn Sn Sn Sn Sn Sn Sn Sn Sn Sn Mn Sn Sn Mn Sn Sn Sn Sn, ×4, 17.04, +18.2
Mn Sn Sn Sn Sn Mn Mn Sn Sn Sn Sn Sn Sn Sn Sn Mn Sn Sn Sn Sn, ×4, 17.01, +19.1
Mn Sn Sn Sn Sn Sn Mn Sn Sn Sn Sn Sn Sn Sn Sn Mn Mn Sn Sn Sn, ×4, 17.04, +36.8
Mn Sn Sn Sn Sn Mn Mn Sn Sn Sn Sn Sn Sn Sn Sn Sn Sn Mn Sn Sn, ×4, 17.04, +28.4
Sn Sn Mn Sn Sn Sn Mn Mn Sn Sn Mn Sn Sn Sn Sn Sn Sn Sn Sn Sn, ×4, 17.05, +35.2
Sn Sn Sn Sn Sn Mn Mn Mn Sn Sn Sn Sn Sn Sn Sn Sn Mn Sn Sn Sn, ×4, 17.01, +36.9
Mn Sn Sn Sn Sn Sn Mn Sn Sn Sn Sn Sn Sn Sn Sn Sn Mn Mn Sn Sn, ×4, 17.00, +36.8
Sn Sn Sn Sn Sn Sn Sn Sn Sn Sn Sn Sn Mn Sn Sn Mn Mn Mn Sn Sn, ×4, 17.06, +35.7
Sn Sn Sn Sn Sn Mn Sn Sn Sn Sn Sn Sn Mn Sn Sn Mn Sn Mn Sn Sn, ×4, 17.07, +13.7
Sn Sn Mn Sn Sn Sn Mn Sn Sn Sn Sn Sn Sn Sn Sn Mn Sn Mn Sn Sn, ×4, 17.05, +34.5
Sn Sn Sn Sn Sn Sn Mn Sn Sn Sn Mn Sn Sn Sn Sn Mn Sn Mn Sn Sn, ×4, 17.02, +29.3
Sn Sn Sn Sn Sn Mn Mn Sn Sn Sn Sn Sn Mn Sn Sn Sn Mn Sn Sn Sn, ×4, 17.08, +33.8
Sn Sn Sn Sn Sn Mn Sn Sn Sn Sn Sn Sn Mn Sn Sn Mn Sn Sn Mn Sn, ×4, 17.00, +32.6
Sn Mn Sn Sn Sn Mn Sn Sn Sn Sn Sn Sn Sn Sn Sn Mn Sn Mn Sn Sn, ×4, 17.07, +17.1
Mn Sn Sn Sn Sn Sn Sn Mn Sn Sn Mn Sn Sn Sn Sn Sn Sn Mn Sn Sn, ×2, 17.03, +9.5
Mn Sn Mn Sn Sn Sn Sn Sn Sn Sn Mn Sn Sn Sn Sn Mn Sn Sn Sn Sn, ×4, 17.05, +5.6
Sn Sn Sn Sn Sn Mn Sn Sn Sn Sn Sn Mn Mn Sn Sn Mn Sn Sn Sn Sn, ×4, 17.04, +19.0

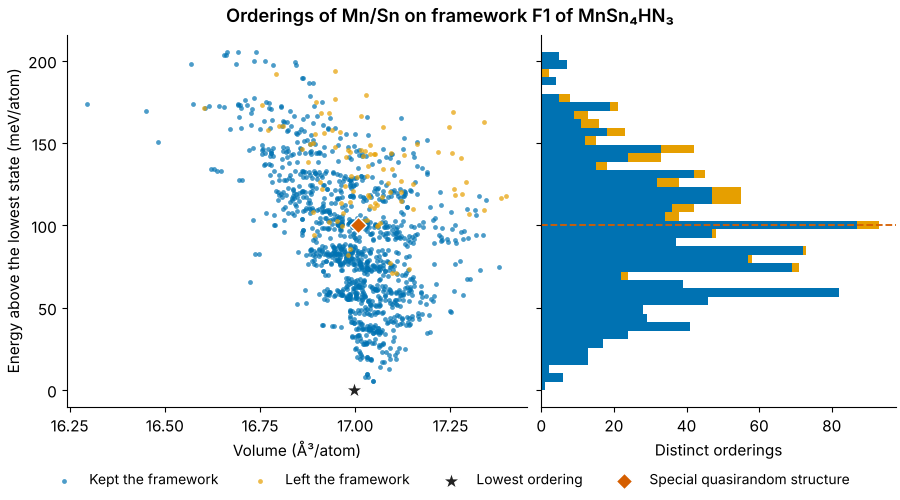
The 1,225 distinct orderings of Mn/Sn in the 36-atom cell of framework F1 lie from 0.0 to +205.6 meV/atom once relaxed. The special quasirandom structure lies at +100.5. The mean over all arrangements is +94.5. In 93 the atoms left the framework.
